# The orderings of Mn2Zn3Cu2Ni2Cl18 on framework F4

The nominal charges in Mn2Zn3Cu2Ni2Cl18 are Mn +2, Zn +2, Cu +2, Ni +2 and Cl -1. This lists ways in which its elements can be arranged on one framework, each relaxed, atoms and cell together. These energies come from a learned interatomic potential, not from DFT, and are for static structures at zero pressure.

Framework F4 was taken from state S2910. In its cell of 54 atoms, Mn, Ni, Cu and Zn share sites, which gives 643242600 arrangements. With the shared sites taken as alike it has space group P1, and 1 symmetry operations map the cell on itself. 1755 distinct ones were relaxed. A lattice cluster expansion proposed most of them, by importance sampling, but every energy is the potential's own. In 34 the atoms left the framework as they relaxed.

The mean cell, in Å and degrees: a 6.264, b 11.657, c 16.524, α 82.9, β 79.8, γ 95.5
Its other atoms, in fractional coordinates:
Cl 0.580 0.887 0.954
Cl 0.452 0.149 0.039
Cl 0.216 0.643 0.985
Cl 0.811 0.388 0.008
Cl 0.390 0.391 0.891
Cl 0.997 0.138 0.927
Cl 0.767 0.651 0.868
Cl 0.188 0.892 0.841
Cl 0.740 0.891 0.740
Cl 0.551 0.155 0.820
Cl 0.954 0.386 0.800
Cl 0.324 0.656 0.765
Cl 0.230 0.879 0.623
Cl 0.474 0.391 0.676
Cl 0.883 0.630 0.650
Cl 0.121 0.149 0.707
Cl 0.037 0.372 0.561
Cl 0.637 0.120 0.598
Cl 0.402 0.639 0.529
Cl 0.813 0.863 0.511
Cl 0.933 0.616 0.438
Cl 0.160 0.126 0.492
Cl 0.573 0.352 0.468
Cl 0.331 0.871 0.404
Cl 0.865 0.849 0.296
Cl 0.105 0.361 0.345
Cl 0.750 0.113 0.378
Cl 0.509 0.607 0.318
Cl 0.464 0.871 0.177
Cl 0.051 0.623 0.198
Cl 0.270 0.122 0.257
Cl 0.694 0.358 0.231
Cl 0.855 0.131 0.156
Cl 0.630 0.642 0.099
Cl 0.271 0.379 0.131
Cl 0.046 0.881 0.075
The shared sites:
1 0.676 0.250 0.920
2 0.472 0.754 0.860
3 0.018 0.752 0.755
4 0.249 0.251 0.804
5 0.945 0.933 0.951
6 0.174 0.436 0.007
7 0.593 0.916 0.624
8 0.836 0.422 0.678
9 0.386 0.078 0.378
10 0.144 0.568 0.322
11 0.746 0.758 0.192
12 0.980 0.250 0.242
13 0.346 0.753 0.087
14 0.580 0.246 0.137
15 0.341 0.250 0.587
16 0.108 0.743 0.525
17 0.863 0.243 0.472
18 0.631 0.743 0.411

Each line gives the elements on the shared sites in that order, the space group before relaxing if it isn't P1, the number of arrangements that symmetry makes the same as this one, the relaxed volume in Å³/atom, and the energy in meV per atom above the lowest state of Mn2Zn3Cu2Ni2Cl18 that the search found. These are the 100 lowest of the 1755, in no order.

Ni Ni Ni Mn Zn Zn Zn Zn Zn Zn Cu Cu Cu Cu Ni Mn Mn Mn, ×1, 21.69, +25.5
Ni Ni Ni Ni Zn Zn Zn Zn Zn Zn Cu Cu Cu Cu Mn Mn Mn Mn, ×1, 21.71, +26.0
Mn Mn Mn Mn Zn Zn Zn Zn Zn Zn Cu Ni Cu Cu Ni Ni Ni Cu, ×1, 21.58, +27.4
Mn Mn Ni Mn Zn Zn Zn Zn Zn Zn Cu Cu Cu Cu Ni Mn Ni Ni, ×1, 21.66, +25.3
Ni Mn Ni Mn Zn Zn Zn Zn Zn Zn Cu Cu Ni Cu Cu Mn Ni Mn, ×1, 21.60, +27.6
Mn Mn Mn Ni Zn Zn Zn Zn Zn Zn Cu Cu Cu Cu Ni Ni Mn Ni, ×1, 21.67, +25.8
Mn Mn Ni Mn Zn Zn Zn Zn Zn Zn Cu Mn Cu Cu Ni Ni Ni Cu, ×1, 21.61, +27.6
Mn Ni Ni Mn Zn Zn Zn Zn Zn Zn Cu Cu Ni Cu Cu Mn Mn Ni, ×1, 21.60, +27.3
Ni Mn Ni Mn Zn Zn Zn Zn Zn Zn Cu Cu Ni Cu Cu Ni Mn Mn, ×1, 21.60, +27.4
Mn Mn Mn Ni Zn Zn Zn Zn Zn Zn Cu Cu Cu Cu Ni Mn Ni Ni, ×1, 21.66, +25.9
Ni Ni Mn Ni Zn Zn Zn Zn Zn Zn Cu Cu Cu Cu Ni Mn Mn Mn, ×1, 21.70, +25.8
Mn Ni Mn Mn Zn Zn Zn Zn Zn Zn Cu Ni Cu Cu Cu Ni Mn Ni, ×1, 21.59, +27.3
Mn Ni Mn Ni Zn Zn Zn Zn Zn Zn Cu Cu Ni Cu Cu Mn Mn Ni, ×1, 21.62, +27.6
Mn Mn Ni Mn Zn Zn Zn Zn Zn Zn Cu Cu Cu Cu Ni Ni Mn Ni, ×1, 21.67, +25.0
Mn Ni Ni Mn Zn Zn Zn Zn Zn Zn Cu Mn Cu Cu Cu Ni Mn Ni, ×1, 21.63, +27.1
Mn Mn Ni Ni Zn Zn Zn Zn Zn Zn Cu Mn Cu Cu Cu Ni Mn Ni, ×1, 21.64, +26.9
Mn Ni Ni Mn Zn Zn Zn Zn Zn Zn Cu Cu Cu Cu Mn Ni Mn Ni, ×1, 21.69, +26.0
Mn Mn Mn Ni Zn Zn Zn Zn Zn Zn Cu Ni Cu Cu Cu Ni Mn Ni, ×1, 21.62, +27.4
Mn Ni Mn Ni Zn Zn Zn Zn Zn Zn Cu Cu Cu Cu Mn Mn Ni Ni, ×1, 21.68, +26.6
Mn Ni Mn Mn Zn Zn Zn Zn Zn Zn Cu Cu Cu Cu Ni Mn Ni Ni, ×1, 21.66, +25.5
Mn Mn Ni Ni Zn Zn Zn Zn Zn Zn Cu Cu Ni Cu Cu Mn Mn Ni, ×1, 21.62, +27.4
Ni Mn Mn Mn Zn Zn Zn Zn Zn Zn Cu Cu Cu Cu Ni Ni Ni Mn, ×1, 21.65, +26.0
Mn Ni Mn Ni Zn Zn Zn Zn Zn Zn Cu Cu Cu Cu Mn Ni Mn Ni, ×1, 21.68, +26.3
Mn Ni Mn Mn Zn Zn Zn Zn Zn Zn Cu Cu Cu Cu Ni Ni Mn Ni, ×1, 21.67, +25.4
Mn Ni Ni Mn Zn Zn Zn Zn Zn Zn Cu Cu Cu Cu Mn Mn Ni Ni, ×1, 21.68, +26.4
Ni Mn Ni Ni Zn Zn Zn Zn Zn Zn Cu Cu Cu Cu Ni Mn Mn Mn, ×1, 21.70, +25.7
Mn Mn Ni Mn Zn Zn Zn Zn Zn Zn Cu Ni Cu Cu Cu Ni Mn Ni, ×1, 21.60, +26.7
Mn Mn Mn Mn Zn Zn Zn Zn Zn Zn Cu Cu Ni Cu Cu Ni Ni Ni, ×1, 21.56, +27.2
Ni Mn Mn Mn Zn Zn Zn Zn Zn Zn Cu Cu Cu Cu Ni Mn Ni Ni, ×1, 21.66, +25.7
Ni Mn Ni Mn Zn Zn Zn Zn Zn Zn Cu Cu Cu Cu Mn Ni Mn Ni, ×1, 21.68, +26.0
Mn Ni Ni Mn Zn Zn Zn Zn Zn Zn Cu Cu Cu Cu Mn Ni Ni Mn, ×1, 21.68, +26.6
Mn Mn Mn Ni Zn Zn Zn Zn Zn Zn Cu Cu Mn Cu Cu Ni Ni Ni, ×1, 21.60, +27.4
Mn Cu Mn Mn Zn Zn Zn Zn Zn Zn Cu Ni Cu Cu Ni Mn Ni Ni, ×1, 21.64, +26.9
Ni Mn Ni Mn Zn Zn Zn Zn Zn Zn Cu Cu Cu Cu Mn Mn Ni Ni, ×1, 21.68, +26.4
Ni Ni Mn Ni Zn Zn Zn Zn Zn Zn Cu Cu Mn Cu Cu Mn Ni Mn, ×1, 21.63, +27.6
Mn Ni Ni Ni Zn Zn Zn Zn Zn Zn Cu Cu Cu Cu Ni Mn Mn Mn, ×1, 21.70, +25.6
Mn Ni Mn Ni Zn Zn Zn Zn Zn Zn Cu Cu Cu Cu Mn Ni Ni Mn, ×1, 21.68, +26.7
Mn Ni Mn Mn Zn Zn Zn Zn Zn Zn Cu Cu Cu Cu Ni Ni Ni Mn, ×1, 21.65, +25.6
Ni Ni Ni Mn Zn Zn Zn Zn Zn Zn Cu Cu Mn Cu Cu Ni Mn Mn, ×1, 21.63, +27.4
Ni Mn Mn Mn Zn Zn Zn Zn Zn Zn Cu Cu Cu Cu Ni Ni Mn Ni, ×1, 21.66, +25.5
Mn Cu Ni Mn Zn Zn Zn Zn Zn Zn Cu Mn Cu Cu Ni Ni Mn Ni, ×1, 21.67, +27.3
Ni Ni Mn Mn Zn Zn Zn Zn Zn Zn Cu Cu Cu Cu Mn Ni Mn Ni, ×1, 21.68, +26.2
Mn Mn Mn Ni Zn Zn Zn Zn Zn Zn Cu Cu Cu Cu Ni Ni Ni Mn, ×1, 21.65, +26.1
Ni Mn Mn Ni Zn Zn Zn Zn Zn Zn Cu Cu Ni Cu Cu Mn Mn Ni, ×1, 21.63, +27.6
Mn Mn Ni Mn Zn Zn Zn Zn Zn Zn Cu Cu Cu Cu Ni Ni Ni Mn, ×1, 21.66, +25.5
Mn Mn Ni Ni Zn Zn Zn Zn Zn Zn Cu Cu Cu Cu Mn Ni Ni Mn, ×1, 21.68, +26.6
Mn Ni Mn Mn Zn Zn Zn Zn Zn Zn Cu Cu Mn Cu Cu Ni Ni Ni, ×1, 21.59, +27.2
Ni Mn Ni Mn Zn Zn Zn Zn Zn Zn Cu Mn Cu Cu Cu Ni Mn Ni, ×1, 21.63, +27.0
Ni Ni Mn Mn Zn Zn Zn Zn Zn Zn Cu Cu Cu Cu Mn Mn Ni Ni, ×1, 21.68, +26.6
Mn Mn Ni Mn Zn Zn Zn Zn Zn Zn Cu Mn Cu Cu Cu Ni Ni Ni, ×1, 21.60, +26.8
Ni Ni Mn Ni Zn Zn Zn Zn Zn Zn Cu Cu Ni Cu Cu Mn Mn Mn, ×1, 21.64, +27.2
Ni Mn Ni Mn Zn Zn Zn Zn Zn Zn Cu Cu Cu Cu Ni Ni Mn Mn, ×1, 21.67, +25.8
Ni Mn Ni Ni Zn Zn Zn Zn Zn Zn Cu Cu Cu Cu Mn Ni Mn Mn, ×1, 21.70, +26.6
Mn Mn Ni Ni Zn Zn Zn Zn Zn Zn Cu Ni Cu Cu Cu Mn Mn Ni, ×1, 21.63, +27.0
Mn Mn Mn Mn Zn Zn Zn Zn Zn Zn Cu Ni Cu Cu Cu Ni Ni Ni, ×1, 21.57, +26.9
Mn Mn Ni Mn Zn Zn Zn Zn Zn Zn Cu Cu Ni Cu Cu Ni Mn Ni, ×1, 21.58, +27.1
Ni Mn Mn Ni Zn Zn Zn Zn Zn Zn Cu Cu Cu Cu Ni Mn Ni Mn, ×1, 21.67, +26.3
Mn Ni Mn Ni Zn Zn Zn Zn Zn Zn Cu Cu Cu Cu Ni Mn Mn Ni, ×1, 21.69, +25.8
Ni Mn Mn Ni Zn Zn Zn Zn Zn Zn Cu Cu Cu Cu Ni Ni Mn Mn, ×1, 21.68, +26.4
Mn Ni Mn Mn Zn Zn Zn Zn Zn Zn Cu Cu Cu Cu Mn Ni Ni Ni, ×1, 21.66, +26.1
Mn Ni Ni Mn Zn Zn Zn Zn Zn Zn Cu Cu Cu Cu Ni Mn Mn Ni, ×1, 21.69, +25.4
Mn Ni Ni Ni Zn Zn Zn Zn Zn Zn Cu Cu Cu Cu Mn Mn Mn Ni, ×1, 21.70, +26.0
Ni Mn Ni Mn Zn Zn Zn Zn Zn Zn Cu Cu Cu Cu Ni Mn Ni Mn, ×1, 21.67, +25.9
Mn Ni Mn Mn Zn Zn Zn Zn Zn Zn Cu Cu Ni Cu Cu Ni Mn Ni, ×1, 21.58, +27.4
Mn Mn Ni Ni Zn Zn Zn Zn Zn Zn Cu Cu Cu Cu Ni Mn Mn Ni, ×1, 21.69, +25.4
Mn Mn Mn Mn Zn Zn Zn Zn Zn Zn Cu Cu Cu Cu Ni Ni Ni Ni, ×1, 21.63, +25.0
Mn Mn Ni Mn Zn Zn Zn Zn Zn Zn Cu Ni Cu Cu Ni Mn Ni Cu, ×1, 21.61, +27.6
Ni Mn Ni Mn Zn Zn Zn Zn Zn Zn Cu Cu Mn Cu Cu Ni Mn Ni, ×1, 21.62, +26.7
Ni Ni Mn Ni Zn Zn Zn Zn Zn Zn Cu Cu Cu Cu Mn Ni Mn Mn, ×1, 21.69, +26.7
Ni Ni Mn Mn Zn Zn Zn Zn Zn Zn Cu Cu Cu Cu Ni Ni Mn Mn, ×1, 21.67, +25.9
Mn Ni Mn Ni Zn Zn Zn Zn Zn Zn Cu Ni Cu Cu Cu Mn Mn Ni, ×1, 21.62, +27.5
Ni Ni Mn Ni Zn Zn Zn Zn Zn Zn Cu Cu Cu Cu Mn Mn Ni Mn, ×1, 21.70, +26.8
Mn Mn Mn Mn Zn Zn Zn Zn Zn Zn Cu Cu Ni Cu Ni Ni Ni Cu, ×1, 21.56, +27.6
Mn Mn Ni Mn Zn Zn Zn Zn Zn Zn Cu Ni Cu Cu Ni Ni Mn Cu, ×1, 21.61, +27.5
Ni Ni Mn Mn Zn Zn Zn Zn Zn Zn Cu Cu Cu Cu Ni Mn Ni Mn, ×1, 21.67, +25.9
Mn Ni Ni Mn Zn Zn Zn Zn Zn Zn Cu Ni Cu Cu Cu Mn Mn Ni, ×1, 21.63, +27.2
Ni Ni Ni Mn Zn Zn Zn Zn Zn Zn Cu Cu Cu Cu Mn Ni Mn Mn, ×1, 21.69, +26.5
Ni Mn Mn Ni Zn Zn Zn Zn Zn Zn Cu Cu Mn Cu Cu Ni Mn Ni, ×1, 21.64, +27.2
Mn Ni Mn Ni Zn Zn Zn Zn Zn Zn Cu Cu Mn Cu Cu Ni Ni Mn, ×1, 21.60, +27.6
Mn Mn Ni Mn Zn Zn Zn Zn Zn Zn Cu Cu Cu Cu Mn Ni Ni Ni, ×1, 21.66, +25.9
Ni Mn Mn Mn Zn Zn Zn Zn Zn Zn Cu Mn Cu Cu Cu Ni Ni Ni, ×1, 21.59, +27.4
Ni Ni Mn Mn Zn Zn Zn Zn Zn Zn Cu Cu Ni Cu Ni Mn Mn Cu, ×1, 21.61, +27.5
Ni Mn Mn Mn Zn Zn Zn Zn Zn Zn Cu Cu Ni Cu Cu Ni Mn Ni, ×1, 21.59, +27.2
Mn Mn Ni Ni Zn Zn Zn Zn Zn Zn Cu Cu Cu Cu Ni Mn Ni Mn, ×1, 21.67, +25.8
Ni Ni Ni Mn Zn Zn Zn Zn Zn Zn Cu Cu Cu Cu Mn Mn Mn Ni, ×1, 21.70, +26.0
Ni Mn Ni Mn Zn Zn Zn Zn Zn Zn Cu Ni Cu Cu Cu Mn Mn Ni, ×1, 21.62, +27.0
Mn Mn Ni Ni Zn Zn Zn Zn Zn Zn Cu Cu Cu Cu Ni Ni Mn Mn, ×1, 21.68, +25.8
Ni Ni Mn Ni Zn Zn Zn Zn Zn Zn Cu Cu Cu Cu Mn Mn Mn Ni, ×1, 21.70, +26.2
Ni Ni Mn Mn Zn Zn Zn Zn Zn Zn Cu Cu Cu Cu Ni Mn Mn Ni, ×1, 21.69, +25.5
Mn Ni Mn Ni Zn Zn Zn Zn Zn Zn Cu Cu Cu Cu Ni Mn Ni Mn, ×1, 21.67, +25.9
Ni Mn Mn Ni Zn Zn Zn Zn Zn Zn Cu Cu Cu Cu Ni Mn Mn Ni, ×1, 21.69, +25.9
Mn Cu Mn Mn Zn Zn Zn Zn Zn Zn Cu Mn Cu Cu Ni Ni Ni Ni, ×1, 21.65, +26.8
Mn Ni Ni Mn Zn Zn Zn Zn Zn Zn Cu Cu Cu Cu Ni Ni Mn Mn, ×1, 21.67, +25.7
Ni Mn Ni Mn Zn Zn Zn Zn Zn Zn Cu Cu Ni Cu Ni Mn Mn Cu, ×1, 21.61, +27.4
Mn Ni Ni Ni Zn Zn Zn Zn Zn Zn Cu Cu Cu Cu Mn Ni Mn Mn, ×1, 21.70, +26.5
Ni Ni Ni Mn Zn Zn Zn Zn Zn Zn Cu Mn Cu Cu Cu Mn Mn Ni, ×1, 21.65, +27.4
Ni Mn Ni Mn Zn Zn Zn Zn Zn Zn Cu Cu Cu Cu Ni Mn Mn Ni, ×1, 21.69, +25.2
Mn Ni Ni Mn Zn Zn Zn Zn Zn Zn Cu Cu Cu Cu Ni Mn Ni Mn, ×1, 21.67, +25.7
Mn Ni Mn Ni Zn Zn Zn Zn Zn Zn Cu Cu Cu Cu Ni Ni Mn Mn, ×1, 21.67, +26.0
Ni Mn Mn Mn Zn Zn Zn Zn Zn Zn Cu Cu Cu Cu Mn Ni Ni Ni, ×1, 21.66, +26.4

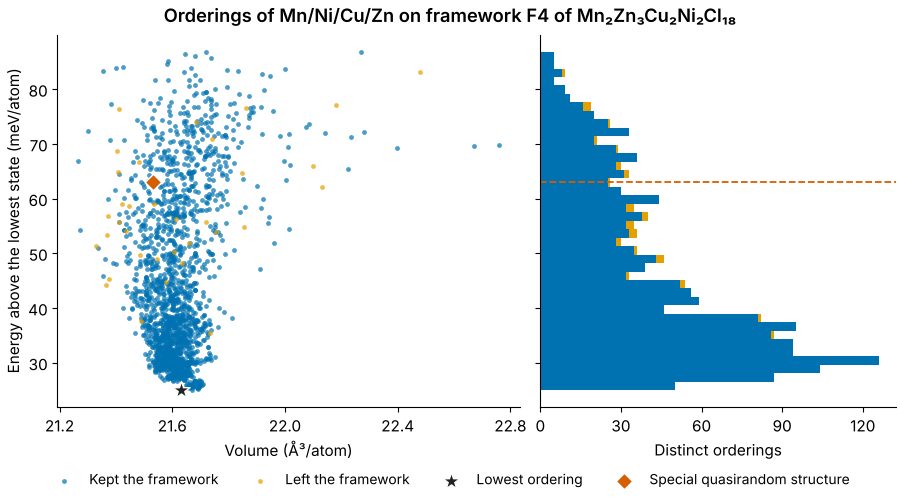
A sample of 1,755 orderings of Mn/Ni/Cu/Zn in the 54-atom cell of framework F4, weighted towards low energies, lies from +25.0 to +86.9 meV/atom once relaxed. The special quasirandom structure lies at +63.1. In 34 the atoms left the framework.
